# Growing a film: the amorphous limit and substrates: Mg5Zn4O2F14, polymorph F1

The nominal charges in Mg5Zn4O2F14 are Mg +2, Zn +2, O -2 and F -1.

Five copies of S1, of 100 atoms each, were melted in the learned potential at 2500 K, which is superheated and no melting point, and held there for 8 ps. Each liquid was relaxed as it stood, and also cooled from 1875 to 500 K at 43 K/ps and then relaxed.

To melt it, the crystal was expanded and heated in steps. The slowest element's mean square displacement in each step, as the median of the five, and then in each held liquid over its second half:
```
1200 K  0.43 Å²
1600 K  1.33 Å²
2000 K  3.80 Å²
2500 K  8.39 Å²
in the liquids: 16.2 12.2 16.1 10.4 11.1 Å²
```

Energies in meV/atom at 0 K. Strongest Bragg peak (S1 has 1.00; above 0.5 not counted as a glass). Share of the nominal anions bonded to another one.
```
melt  quench   E - E(S1)  V/V(S1)  Bragg peak  paired anions
   1  at once     +142.7     1.07        0.28           0.00
   2  at once     +138.8     1.06        0.15           0.00
   3  at once     +165.6     1.10        0.19           0.00
   4  at once     +151.3     1.06        0.14           0.00
   5  at once     +137.0     1.06        0.23           0.00
   1  cooled      +120.9     1.07        0.18           0.00
   2  cooled      +125.9     1.07        0.21           0.00
   3  cooled      +119.9     1.04        0.25           0.00
   4  cooled      +123.8     1.05        0.29           0.00
   5  cooled      +121.0     1.06        0.21           0.00
at once: 5 glasses, lowest +137.0, mean +147.1, standard deviation 11.7
cooled: 5 glasses, lowest +119.9, mean +122.3, standard deviation 2.5
```

The samples are small and were cooled in picoseconds, so a real amorphous film would lie lower, and the limit is an upper bound. The standard deviation is between melts, and leaves out the error of the potential. Only lattices were compared, with nothing calculated of the interface or of reactions at it. Matches in large cells often arise by chance.

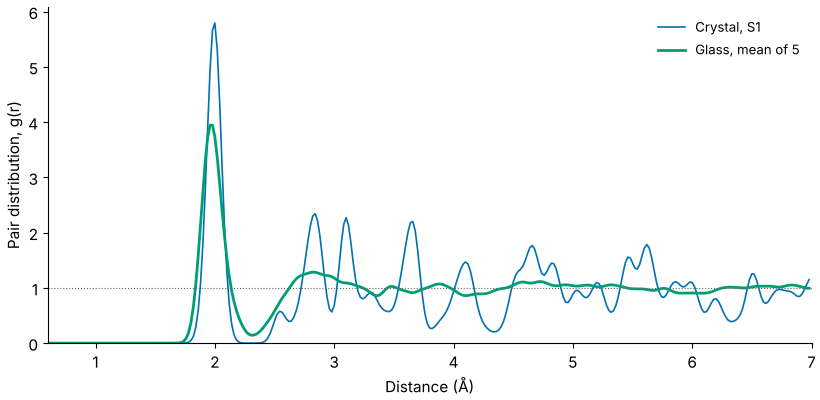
The pair distribution of all atoms in S1 and in the cooled glasses, broadened by 0.05 Å.

Each close polymorph's matches follow. Planes are indexed in the conventional cell on the first line, and a positive strain stretches the film.

```
F1: Cm, a b c 38.689 3.091 4.659, angles 90.0 90.2 90.0, from DFT, at this ordering's positions with shared sites taken as one
substrate  face        film plane  cells, film:substrate  area (Å²)  film's strains (%)
AlN        (0 0 0 1)   (0 0 1)                       1:7       58.3  +0.34 -2.81
MgF2       (1 1 0)     (0 0 1)                       2:6      118.1  +0.78 -1.98
substrates that match: 2 of 29
```

```
F3: P1, a b c 4.639 6.148 19.398, angles 94.5 91.3 90.0, from DFT, at this ordering's positions with shared sites taken as one
substrate  face        film plane  cells, film:substrate  area (Å²)  film's strains (%)
CdTe       (1 1 0)     (0 1 0)                       1:3       90.3  +1.51 -1.15
Al2O3      (0 1 -1 2)  (0 1 1)                       1:4       97.2  +2.66 -1.87
substrates that match: 2 of 29
```

```
F2: Cm, a b c 38.673 3.094 4.666, angles 90.0 90.7 90.0, from DFT, at this ordering's positions with shared sites taken as one
substrate  face        film plane  cells, film:substrate  area (Å²)  film's strains (%)
AlN        (0 0 0 1)   (0 0 1)                       1:7       58.3  +0.26 -2.77
MgF2       (1 1 0)     (0 0 1)                       2:6      118.1  +0.82 -2.06
substrates that match: 2 of 29
```

```
S87: Cm, a b c 38.518 3.083 9.397, angles 90.0 90.0 90.0, from DFT
substrate  face        film plane  cells, film:substrate  area (Å²)  film's strains (%)
KCl        (0 0 1)     (1 0 0)                       2:3       58.2  +1.06 -0.55
BaF2       (0 0 1)     (1 0 0)                       2:3       57.0  +0.01 -1.58
AlN        (0 0 0 1)   (0 0 1)                       1:7       58.3  +0.61 -2.38
MgF2       (1 1 0)     (0 0 1)                       2:6      118.1  +1.23 -1.71
substrates that match: 4 of 29
```

```
S100: P1, a b c 4.618 6.141 19.564, angles 94.5 90.1 90.0, from DFT
substrate  face        film plane  cells, film:substrate  area (Å²)  film's strains (%)
CdTe       (1 1 0)     (0 1 0)                       1:3       90.3  +0.10 -0.19
Al2O3      (0 1 -1 2)  (0 1 1)                       1:4       97.2  +2.84 -2.33
TiO2       (0 0 1)     (0 1 -2)                      1:5      105.0  +2.88 -0.78
substrates that match: 3 of 29
```

```
S275: Pm, a b c 4.682 3.110 38.536, angles 90.0 93.2 90.0, from DFT
substrate  face        film plane  cells, film:substrate  area (Å²)  film's strains (%)
AlN        (0 0 0 1)   (1 0 0)                      1:14      116.6  -0.29 -2.42
MgF2       (1 1 0)     (1 0 0)                       1:6      118.1  +1.18 -2.59
substrates that match: 2 of 29
```

Those substrates' conventional cells, in Å, as relaxed in r²SCAN+rVV10:
```
AlN      P6_3mc    3.101 3.101 4.969
MgF2     P4_2/mnm  4.595 4.595 3.030
CdTe     F-43m     6.523 6.523 6.523
Al2O3    R-3c      4.750 4.750 12.962
KCl      Fm-3m     6.230 6.230 6.230
BaF2     Fm-3m     6.166 6.166 6.166
TiO2     P4_2/mnm  4.583 4.583 2.951
```
